# Charges and bonding: Na3Li3In3Ga3Cu4C4, polymorph S1 (part 2 of 2)

Calculated with VASP (r²SCAN+rVV10 and r²SCAN).

The nominal charges in Na3Li3In3Ga3Cu4C4 are Na +1, Li +1, In +1, Ga +1, Cu +1 and C -4.

critic2 took 50.9 s, reading the grids included, with 16 threads (AMD EPYC).

| Element | Valence | Mean N | Hirshfeld charge (e) | Bader charge (e) |
| --- | --- | --- | --- | --- |
| Na | 7 | 6.776 | +0.224 | +0.830 |
| Li | 3 | 2.862 | +0.138 | +0.874 |
| In | 13 | 13.017 | -0.017 | -0.145 |
| Ga | 13 | 13.043 | -0.043 | -0.107 |
| Cu | 11 | 10.991 | +0.009 | -0.205 |
| C | 4 | 4.236 | -0.236 | -0.552 |

The nominal charges are oxidation states that were assumed with the composition, and not calculated, so they need not be this structure's. Against them the mean Bader charges are Na +0.83 for +1 (83%), Li +0.87 for +1 (87%), In -0.15 for +1 (the opposite sign), Ga -0.11 for +1 (the opposite sign), Cu -0.21 for +1 (the opposite sign) and C -0.55 for -4 (14%).

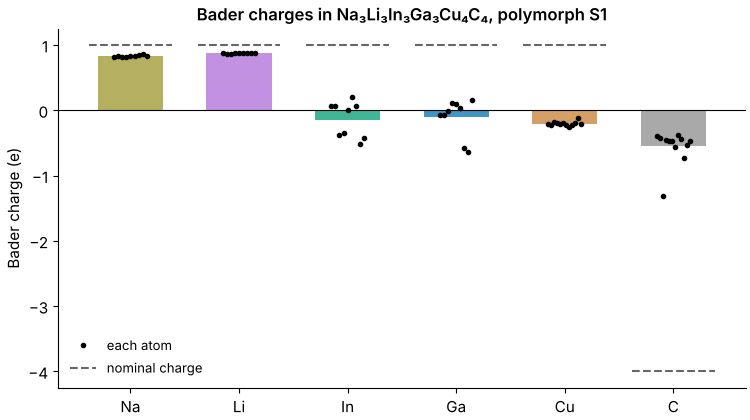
The Bader charge of each atom (dots) and each element's mean (bars), with the assumed nominal charges (dashed).

Neighbours are pairs with no third atom in the sphere that they span, and within 1.2 times either atom's nearest distance, with each distance scaled by the two covalent radii. A contact with under a fifth of the density of the densest one between the same elements is left out, as is one whose line dips twice. Along each pair's straight line the density of all electrons was interpolated, and its least value found. That lies close to the bond critical point of an unbent bond. It is low where closed shells touch, and higher where electrons are shared. Its place divides the distance into two radii.

| Pair | Distance (Å) | In the cell | Least density (e/Å³) | First radius (Å) | Second radius (Å) |
| --- | --- | --- | --- | --- | --- |
| C1–C2 | 1.249 | 1 | 2.889 | 0.49 | 0.76 |
| C7–C8 | 1.251 | 1 | 2.863 | 0.75 | 0.50 |
| C3–C4 | 1.252 | 1 | 2.866 | 0.75 | 0.50 |
| C10–C9 | 1.253 | 1 | 2.866 | 0.63 | 0.63 |
| C5–C6 | 1.255 | 1 | 2.857 | 0.50 | 0.75 |
| C11–C12 | 1.256 | 1 | 2.838 | 0.74 | 0.51 |
| Ga4–Cu1 | 2.390 | 1 | 0.377 | 1.20 | 1.20 |
| Ga5–Cu9 | 2.397 | 1 | 0.382 | 1.20 | 1.20 |
| Ga5–Cu5 | 2.404 | 1 | 0.372 | 1.20 | 1.20 |
| Ga9–Cu6 | 2.417 | 1 | 0.361 | 1.21 | 1.21 |
| Ga5–Cu10 | 2.419 | 1 | 0.363 | 1.21 | 1.21 |
| Ga4–Cu4 | 2.450 | 1 | 0.342 | 1.23 | 1.23 |
| Ga5–Cu3 | 2.470 | 1 | 0.333 | 1.24 | 1.24 |
| Ga4–Cu5 | 2.473 | 1 | 0.344 | 1.24 | 1.24 |
| Ga4–Cu6 | 2.483 | 1 | 0.330 | 1.24 | 1.24 |
| Ga4–Cu10 | 2.485 | 1 | 0.331 | 1.24 | 1.24 |
| Ga5–Cu8 | 2.487 | 1 | 0.334 | 1.24 | 1.24 |
| Ga1–Cu11 | 2.491 | 1 | 0.317 | 1.25 | 1.25 |
| Ga9–Cu12 | 2.492 | 1 | 0.328 | 1.25 | 1.25 |
| Ga9–Cu3 | 2.495 | 1 | 0.324 | 1.25 | 1.25 |
| Ga9–Cu9 | 2.500 | 1 | 0.316 | 1.25 | 1.25 |
| Ga3–Cu11 | 2.502 | 1 | 0.317 | 1.25 | 1.25 |
| Ga4–Cu2 | 2.502 | 1 | 0.312 | 1.25 | 1.25 |
| Ga2–Cu12 | 2.518 | 1 | 0.314 | 1.26 | 1.26 |
| Ga3–Cu3 | 2.523 | 1 | 0.304 | 1.26 | 1.26 |
| Ga8–Cu7 | 2.534 | 1 | 0.306 | 1.27 | 1.27 |
| Ga3–Cu1 | 2.536 | 1 | 0.303 | 1.27 | 1.27 |
| Ga6–Cu11 | 2.544 | 1 | 0.299 | 1.27 | 1.27 |
| Ga6–Cu6 | 2.549 | 1 | 0.290 | 1.27 | 1.27 |
| Ga9–Cu8 | 2.554 | 1 | 0.301 | 1.28 | 1.28 |
| Ga6–Cu1 | 2.574 | 1 | 0.286 | 1.29 | 1.29 |
| Ga5–Cu4 | 2.581 | 1 | 0.288 | 1.29 | 1.29 |
| Ga1–Cu1 | 2.610 | 1 | 0.275 | 1.30 | 1.30 |
| Ga3–Cu8 | 2.613 | 1 | 0.265 | 1.31 | 1.31 |
| Ga9–Cu2 | 2.620 | 1 | 0.273 | 1.31 | 1.31 |
| Ga6–Cu4 | 2.644 | 1 | 0.261 | 1.32 | 1.32 |
| Ga3–Cu9 | 2.645 | 1 | 0.262 | 1.32 | 1.32 |
| Ga2–Cu2 | 2.696 | 1 | 0.252 | 1.35 | 1.35 |
| Ga8–Cu10 | 2.711 | 1 | 0.239 | 1.36 | 1.36 |
| Ga9–Cu11 | 2.731 | 1 | 0.229 | 1.37 | 1.37 |
| Ga4–Cu12 | 2.732 | 1 | 0.242 | 1.37 | 1.37 |
| Ga5–Cu7 | 2.773 | 1 | 0.225 | 1.41 | 1.36 |
| Ga9–Cu7 | 2.781 | 1 | 0.219 | 1.42 | 1.36 |
| Ga1–Cu4 | 2.798 | 1 | 0.217 | 1.40 | 1.40 |
| Ga2–Cu10 | 2.864 | 1 | 0.198 | 1.43 | 1.43 |
| Ga6–Cu5 | 3.047 | 1 | 0.160 | 1.52 | 1.52 |
| Ga2–Ga8 | 2.559 | 1 | 0.333 | 1.31 | 1.25 |
| Ga2–Ga4 | 2.581 | 1 | 0.290 | 1.29 | 1.29 |
| Ga1–Ga7 | 2.594 | 1 | 0.311 | 1.32 | 1.27 |
| Ga1–Ga4 | 2.701 | 1 | 0.257 | 1.35 | 1.35 |
| Ga6–Ga7 | 2.724 | 1 | 0.266 | 1.39 | 1.33 |
| Ga1–Ga6 | 2.816 | 1 | 0.228 | 1.41 | 1.41 |
| Cu7–Cu9 | 2.430 | 1 | 0.319 | 1.22 | 1.22 |
| Cu8–Cu9 | 2.433 | 1 | 0.334 | 1.22 | 1.22 |
| Cu1–Cu9 | 2.439 | 1 | 0.330 | 1.22 | 1.22 |
| Cu5–Cu6 | 2.459 | 1 | 0.323 | 1.23 | 1.23 |
| Cu10–Cu5 | 2.466 | 1 | 0.317 | 1.23 | 1.23 |
| Cu2–Cu6 | 2.478 | 1 | 0.308 | 1.24 | 1.24 |
| Cu5–Cu8 | 2.507 | 1 | 0.297 | 1.25 | 1.25 |
| Cu12–Cu2 | 2.512 | 1 | 0.296 | 1.26 | 1.26 |
| Cu4–Cu6 | 2.517 | 1 | 0.289 | 1.26 | 1.26 |
| Cu2–Cu3 | 2.520 | 1 | 0.289 | 1.26 | 1.26 |
| Cu12–Cu3 | 2.520 | 1 | 0.289 | 1.26 | 1.26 |
| Cu4–Cu5 | 2.535 | 1 | 0.288 | 1.27 | 1.27 |
| Cu3–Cu9 | 2.540 | 1 | 0.285 | 1.27 | 1.27 |
| Cu12–Cu7 | 2.542 | 1 | 0.279 | 1.27 | 1.27 |
| Cu11–Cu4 | 2.543 | 1 | 0.275 | 1.27 | 1.27 |
| Cu12–Cu6 | 2.549 | 1 | 0.281 | 1.27 | 1.27 |
| Cu11–Cu2 | 2.553 | 1 | 0.266 | 1.28 | 1.28 |
| Cu10–Cu7 | 2.579 | 1 | 0.268 | 1.29 | 1.29 |
| Cu1–Cu12 | 2.580 | 1 | 0.255 | 1.29 | 1.29 |
| Cu3–Cu8 | 2.600 | 1 | 0.263 | 1.30 | 1.30 |
| Cu11–Cu3 | 2.604 | 1 | 0.257 | 1.30 | 1.30 |
| Cu10–Cu9 | 2.626 | 1 | 0.254 | 1.31 | 1.31 |
| Cu1–Cu6 | 2.641 | 1 | 0.252 | 1.32 | 1.32 |
| Cu1–Cu3 | 2.651 | 1 | 0.238 | 1.33 | 1.33 |
| Cu3–Cu7 | 2.665 | 1 | 0.240 | 1.33 | 1.33 |
| Cu11–Cu6 | 2.669 | 1 | 0.242 | 1.33 | 1.33 |
| Cu1–Cu11 | 2.694 | 1 | 0.225 | 1.35 | 1.35 |
| Cu10–Cu4 | 2.817 | 1 | 0.201 | 1.41 | 1.41 |
| Cu2–Cu4 | 2.903 | 1 | 0.188 | 1.45 | 1.45 |
| In1–Cu9 | 2.626 | 1 | 0.301 | 1.37 | 1.26 |
| In9–Cu12 | 2.655 | 1 | 0.283 | 1.38 | 1.27 |
| In3–Cu12 | 2.703 | 1 | 0.260 | 1.41 | 1.30 |
| In1–Cu1 | 2.704 | 1 | 0.268 | 1.41 | 1.30 |
| In9–Cu7 | 2.755 | 1 | 0.245 | 1.43 | 1.32 |
| In2–Cu2 | 2.761 | 1 | 0.241 | 1.44 | 1.33 |
| In9–Cu3 | 2.763 | 1 | 0.243 | 1.41 | 1.35 |
| In5–Cu10 | 2.765 | 1 | 0.237 | 1.41 | 1.35 |
| In1–Cu8 | 2.783 | 1 | 0.239 | 1.42 | 1.36 |
| In9–Cu2 | 2.784 | 1 | 0.238 | 1.42 | 1.36 |
| In7–Cu4 | 2.799 | 1 | 0.233 | 1.46 | 1.34 |
| In7–Cu5 | 2.815 | 1 | 0.222 | 1.46 | 1.35 |
| In3–Cu2 | 2.817 | 1 | 0.222 | 1.44 | 1.38 |
| In2–Cu6 | 2.824 | 1 | 0.226 | 1.47 | 1.36 |
| In6–Cu9 | 2.828 | 1 | 0.220 | 1.44 | 1.39 |
| In5–Cu7 | 2.841 | 1 | 0.217 | 1.48 | 1.36 |
| In6–Cu8 | 2.848 | 1 | 0.216 | 1.48 | 1.37 |
| In6–Cu10 | 2.848 | 1 | 0.205 | 1.45 | 1.40 |
| In2–Cu5 | 2.858 | 1 | 0.212 | 1.46 | 1.40 |
| In7–Cu8 | 2.859 | 1 | 0.216 | 1.46 | 1.40 |
| In5–Cu8 | 2.866 | 1 | 0.200 | 1.46 | 1.40 |
| In6–Cu4 | 2.891 | 1 | 0.198 | 1.47 | 1.42 |
| In5–Cu5 | 2.914 | 1 | 0.202 | 1.49 | 1.43 |
| In2–Cu10 | 2.958 | 1 | 0.183 | 1.51 | 1.45 |
| In2–Cu4 | 2.965 | 1 | 0.179 | 1.51 | 1.45 |
| In4–Cu11 | 2.982 | 1 | 0.185 | 1.52 | 1.46 |
| In3–Cu6 | 3.008 | 1 | 0.177 | 1.53 | 1.47 |
| In6–Cu5 | 3.040 | 1 | 0.166 | 1.55 | 1.49 |
| In5–Cu3 | 3.062 | 1 | 0.169 | 1.59 | 1.47 |
| In4–Ga1 | 2.768 | 1 | 0.273 | 1.41 | 1.36 |
| In7–Ga7 | 2.788 | 1 | 0.261 | 1.45 | 1.34 |
| In8–Ga3 | 2.799 | 1 | 0.263 | 1.43 | 1.37 |
| In5–Ga8 | 2.811 | 1 | 0.245 | 1.46 | 1.35 |
| In2–Ga8 | 2.828 | 1 | 0.245 | 1.47 | 1.36 |
| In2–Ga5 | 2.837 | 1 | 0.234 | 1.45 | 1.39 |
| In4–Ga3 | 2.881 | 1 | 0.219 | 1.47 | 1.41 |
| In5–Ga5 | 2.918 | 1 | 0.213 | 1.49 | 1.43 |
| In5–Ga9 | 2.922 | 1 | 0.205 | 1.49 | 1.43 |
| In6–Ga1 | 2.940 | 1 | 0.209 | 1.50 | 1.44 |
| In3–Ga2 | 2.970 | 1 | 0.204 | 1.51 | 1.46 |
| In6–Ga7 | 2.974 | 1 | 0.203 | 1.55 | 1.43 |
| In7–Ga5 | 2.981 | 1 | 0.196 | 1.55 | 1.43 |
| In7–Ga6 | 2.987 | 1 | 0.197 | 1.52 | 1.46 |
| In7–Ga3 | 3.045 | 1 | 0.183 | 1.55 | 1.49 |
| In3–Ga9 | 3.058 | 1 | 0.181 | 1.56 | 1.50 |
| In1–Ga6 | 3.081 | 1 | 0.173 | 1.57 | 1.51 |
| In2–Ga2 | 3.137 | 1 | 0.155 | 1.60 | 1.54 |
| In6–Ga4 | 3.227 | 1 | 0.150 | 1.61 | 1.61 |
| In6–Ga5 | 3.267 | 1 | 0.148 | 1.63 | 1.63 |
| In1–In4 | 2.888 | 1 | 0.254 | 1.47 | 1.42 |
| In2–In3 | 2.970 | 1 | 0.222 | 1.51 | 1.46 |
| In7–In8 | 2.979 | 1 | 0.226 | 1.52 | 1.46 |
| In1–In8 | 3.037 | 1 | 0.208 | 1.52 | 1.52 |
| In5–In9 | 3.037 | 1 | 0.204 | 1.55 | 1.49 |
| In2–In5 | 3.074 | 1 | 0.198 | 1.54 | 1.54 |
| In3–In9 | 3.109 | 1 | 0.188 | 1.55 | 1.55 |
| In6–In7 | 3.149 | 1 | 0.171 | 1.57 | 1.57 |
| In1–In6 | 3.203 | 1 | 0.162 | 1.60 | 1.60 |
| In6–In8 | 3.230 | 1 | 0.153 | 1.65 | 1.58 |
| In6–In7 | 3.237 | 1 | 0.155 | 1.62 | 1.62 |
| Li2–C3 | 2.085 | 1 | 0.199 | 0.75 | 1.33 |
| Li3–C7 | 2.132 | 1 | 0.164 | 0.77 | 1.36 |
| Li7–C7 | 2.155 | 1 | 0.164 | 0.78 | 1.38 |
| Li9–C11 | 2.168 | 1 | 0.163 | 0.78 | 1.39 |
| Li5–C1 | 2.186 | 1 | 0.136 | 0.79 | 1.40 |
| Li8–C10 | 2.196 | 1 | 0.154 | 0.79 | 1.41 |
| Li6–C1 | 2.203 | 1 | 0.130 | 0.79 | 1.41 |
| Li4–C9 | 2.206 | 1 | 0.143 | 0.79 | 1.41 |
| Li5–C4 | 2.214 | 1 | 0.138 | 0.80 | 1.42 |
| Li5–C6 | 2.221 | 1 | 0.143 | 0.80 | 1.42 |
| Li8–C2 | 2.224 | 1 | 0.135 | 0.80 | 1.42 |
| Li1–C2 | 2.227 | 1 | 0.129 | 0.80 | 1.43 |
| Li4–C8 | 2.227 | 1 | 0.132 | 0.80 | 1.43 |
| Li1–C12 | 2.228 | 1 | 0.136 | 0.80 | 1.43 |
| Li4–C5 | 2.230 | 1 | 0.141 | 0.78 | 1.45 |
| Li6–C8 | 2.236 | 1 | 0.133 | 0.80 | 1.43 |
| Li1–C4 | 2.238 | 1 | 0.129 | 0.81 | 1.43 |
| Li9–C7 | 2.240 | 1 | 0.138 | 0.81 | 1.43 |
| Li6–C10 | 2.244 | 1 | 0.133 | 0.81 | 1.44 |
| Li6–C11 | 2.258 | 1 | 0.122 | 0.81 | 1.45 |
| Li7–C11 | 2.261 | 1 | 0.129 | 0.81 | 1.45 |
| Li9–C8 | 2.269 | 1 | 0.136 | 0.79 | 1.47 |
| Li7–C12 | 2.318 | 1 | 0.124 | 0.81 | 1.51 |
| Li6–C9 | 2.324 | 1 | 0.126 | 0.81 | 1.51 |
| Li1–C5 | 2.336 | 1 | 0.113 | 0.82 | 1.52 |
| Li1–C6 | 2.367 | 1 | 0.111 | 0.83 | 1.54 |
| Na1–C1 | 2.498 | 1 | 0.120 | 1.10 | 1.40 |
| Na4–C3 | 2.503 | 1 | 0.121 | 1.10 | 1.40 |
| Na9–C9 | 2.577 | 1 | 0.104 | 1.11 | 1.47 |
| Na8–C3 | 2.587 | 1 | 0.101 | 1.11 | 1.47 |
| Na3–C11 | 2.596 | 1 | 0.105 | 1.12 | 1.48 |
| Na3–C3 | 2.614 | 1 | 0.100 | 1.12 | 1.49 |
| Na5–C1 | 2.616 | 1 | 0.110 | 1.10 | 1.52 |
| Na5–C2 | 2.633 | 1 | 0.103 | 1.11 | 1.53 |
| Na2–C10 | 2.635 | 1 | 0.092 | 1.13 | 1.50 |
| Na4–C12 | 2.644 | 1 | 0.098 | 1.14 | 1.51 |
| Na7–C9 | 2.655 | 1 | 0.096 | 1.12 | 1.54 |
| Na3–C12 | 2.671 | 1 | 0.100 | 1.12 | 1.55 |
| Na8–C9 | 2.677 | 1 | 0.091 | 1.12 | 1.55 |
| Na5–C10 | 2.678 | 1 | 0.089 | 1.15 | 1.53 |
| Na8–C5 | 2.688 | 1 | 0.087 | 1.16 | 1.53 |
| Na8–C7 | 2.700 | 1 | 0.085 | 1.16 | 1.54 |
| Na8–C8 | 2.714 | 1 | 0.086 | 1.14 | 1.57 |
| Na6–C6 | 2.722 | 1 | 0.086 | 1.14 | 1.58 |
| Na2–C8 | 2.723 | 1 | 0.083 | 1.14 | 1.58 |
| Na8–C10 | 2.725 | 1 | 0.087 | 1.14 | 1.58 |
| Na6–C5 | 2.732 | 1 | 0.086 | 1.15 | 1.58 |
| Na5–C6 | 2.737 | 1 | 0.078 | 1.15 | 1.59 |
| Na4–C4 | 2.742 | 1 | 0.102 | 1.12 | 1.62 |
| Na3–C4 | 2.744 | 1 | 0.091 | 1.15 | 1.59 |
| Na2–C5 | 2.749 | 1 | 0.077 | 1.15 | 1.59 |
| Na8–C4 | 2.768 | 1 | 0.089 | 1.13 | 1.63 |
| Na8–C6 | 2.786 | 1 | 0.080 | 1.17 | 1.62 |
| Na9–C10 | 2.807 | 1 | 0.089 | 1.15 | 1.66 |
| Li3–Ga8 | 2.640 | 1 | 0.098 | 0.87 | 1.77 |
| Li2–Ga8 | 2.696 | 1 | 0.085 | 0.89 | 1.81 |
| Li3–Cu7 | 2.666 | 1 | 0.084 | 0.91 | 1.76 |
| Li2–In9 | 2.802 | 1 | 0.083 | 0.90 | 1.91 |
| Li9–In9 | 2.913 | 1 | 0.079 | 0.90 | 2.01 |
| Li7–In9 | 2.946 | 1 | 0.066 | 0.91 | 2.03 |
| Li3–In5 | 2.967 | 1 | 0.072 | 0.92 | 2.05 |
| Li7–In3 | 2.981 | 1 | 0.063 | 0.92 | 2.06 |
| Li9–In3 | 3.026 | 1 | 0.068 | 0.94 | 2.09 |
| Li2–In5 | 3.070 | 1 | 0.061 | 0.95 | 2.12 |
| Li3–In3 | 3.118 | 1 | 0.050 | 0.97 | 2.15 |
| Li6–Li9 | 2.622 | 1 | 0.061 | 1.02 | 1.60 |
| Li3–Li7 | 2.691 | 1 | 0.065 | 1.02 | 1.67 |
| Li7–Li8 | 2.771 | 1 | 0.054 | 1.75 | 1.03 |
| Li3–Li9 | 2.897 | 1 | 0.057 | 1.85 | 1.04 |
| Na3–Ga8 | 2.980 | 1 | 0.079 | 1.19 | 1.79 |
| Na4–Ga8 | 3.019 | 1 | 0.079 | 1.18 | 1.84 |
| Na1–Ga7 | 3.051 | 1 | 0.065 | 1.22 | 1.83 |
| Na4–Ga2 | 3.120 | 1 | 0.069 | 1.22 | 1.90 |
| Na7–Ga7 | 3.197 | 1 | 0.065 | 1.21 | 1.98 |
| Na9–Ga7 | 3.244 | 1 | 0.051 | 1.27 | 1.98 |
| Na6–Ga7 | 3.352 | 1 | 0.042 | 1.31 | 2.04 |
| Na3–Ga2 | 3.413 | 1 | 0.046 | 1.30 | 2.12 |
| Na6–Ga7 | 3.416 | 1 | 0.038 | 1.30 | 2.12 |
| Na1–Ga1 | 3.454 | 1 | 0.043 | 1.31 | 2.14 |
| Na6–Ga1 | 3.469 | 1 | 0.039 | 1.32 | 2.15 |
| Na2–In8 | 3.123 | 1 | 0.078 | 1.19 | 1.94 |
| Na5–In4 | 3.152 | 1 | 0.071 | 1.20 | 1.95 |
| Na1–In8 | 3.264 | 1 | 0.055 | 1.24 | 2.02 |
| Na1–In4 | 3.284 | 1 | 0.052 | 1.25 | 2.04 |
| Na3–In3 | 3.289 | 1 | 0.058 | 1.25 | 2.04 |
| Na9–In8 | 3.290 | 1 | 0.052 | 1.25 | 2.04 |
| Na1–In1 | 3.295 | 1 | 0.053 | 1.25 | 2.04 |
| Na3–In2 | 3.344 | 1 | 0.058 | 1.27 | 2.07 |
| Na6–In8 | 3.372 | 1 | 0.050 | 1.28 | 2.09 |
| Na6–In4 | 3.403 | 1 | 0.046 | 1.29 | 2.11 |
| Na9–In8 | 3.415 | 1 | 0.047 | 1.30 | 2.12 |
| Na4–In3 | 3.421 | 1 | 0.051 | 1.27 | 2.16 |
| Na6–In7 | 3.475 | 1 | 0.041 | 1.32 | 2.15 |
| Na9–In1 | 3.480 | 1 | 0.044 | 1.29 | 2.19 |
| Na1–In4 | 3.498 | 1 | 0.043 | 1.29 | 2.20 |
| Na9–In7 | 3.502 | 1 | 0.043 | 1.30 | 2.21 |
| Na9–In4 | 3.522 | 1 | 0.040 | 1.30 | 2.22 |
| Na6–In6 | 4.030 | 1 | 0.028 | 1.45 | 2.58 |
| Na5–Li8 | 2.784 | 1 | 0.041 | 1.42 | 1.36 |
| Na7–Li5 | 2.803 | 1 | 0.035 | 1.43 | 1.37 |
| Na7–Li4 | 2.804 | 1 | 0.039 | 1.43 | 1.37 |
| Na2–Li4 | 2.826 | 1 | 0.038 | 1.41 | 1.41 |
| Na5–Li5 | 2.837 | 1 | 0.040 | 1.42 | 1.42 |
| Na2–Li8 | 2.878 | 1 | 0.038 | 1.44 | 1.44 |
| Na2–Li6 | 2.897 | 1 | 0.032 | 1.45 | 1.45 |
| Na4–Li1 | 2.984 | 1 | 0.038 | 1.43 | 1.55 |
| Na5–Li1 | 3.007 | 1 | 0.039 | 1.41 | 1.59 |
| Na7–Li1 | 3.011 | 1 | 0.032 | 1.45 | 1.57 |
| Na3–Li5 | 3.031 | 1 | 0.038 | 1.45 | 1.58 |
| Na5–Li6 | 3.042 | 1 | 0.043 | 1.40 | 1.64 |
| Na3–Li9 | 3.154 | 1 | 0.038 | 1.42 | 1.73 |
| Na8–Li4 | 3.162 | 1 | 0.042 | 1.39 | 1.77 |
| Na8–Li4 | 3.208 | 1 | 0.038 | 1.38 | 1.83 |
| Na3–Li2 | 3.213 | 1 | 0.047 | 1.35 | 1.86 |
| Na8–Li8 | 3.307 | 1 | 0.041 | 1.36 | 1.95 |
| Na4–Li7 | 3.383 | 1 | 0.035 | 1.45 | 1.93 |
| Na8–Li5 | 3.404 | 1 | 0.036 | 1.40 | 2.01 |
| Na3–Na4 | 3.203 | 1 | 0.030 | 1.60 | 1.60 |
| Na3–Na4 | 3.216 | 1 | 0.029 | 1.58 | 1.64 |
| Na2–Na8 | 3.248 | 1 | 0.025 | 1.62 | 1.62 |
| Na7–Na8 | 3.401 | 1 | 0.026 | 1.77 | 1.63 |
| Na7–Na9 | 3.506 | 1 | 0.028 | 1.86 | 1.65 |
| Na1–Na7 | 3.538 | 1 | 0.022 | 1.95 | 1.59 |
| Na1–Na5 | 3.555 | 1 | 0.034 | 1.53 | 2.03 |
| Na5–Na6 | 3.634 | 1 | 0.024 | 1.96 | 1.67 |
| Na5–Na9 | 3.637 | 1 | 0.021 | 1.96 | 1.67 |
| Na2–Na9 | 3.649 | 1 | 0.022 | 1.68 | 1.97 |
| Na2–Na6 | 3.662 | 1 | 0.025 | 2.05 | 1.61 |
| Na6–Na7 | 3.702 | 1 | 0.022 | 1.74 | 1.96 |
| Na6–Na7 | 3.726 | 1 | 0.022 | 1.64 | 2.09 |
| Na1–Na5 | 3.824 | 1 | 0.026 | 1.57 | 2.26 |
| Na2–Na9 | 3.837 | 1 | 0.028 | 2.26 | 1.57 |
| Na1–Na2 | 3.905 | 1 | 0.026 | 2.34 | 1.56 |
| Na1–Na9 | 4.019 | 1 | 0.022 | 2.41 | 1.61 |
| Na6–Na9 | 4.090 | 1 | 0.023 | 1.60 | 2.49 |
| Na1–Na6 | 4.182 | 1 | 0.024 | 2.63 | 1.55 |

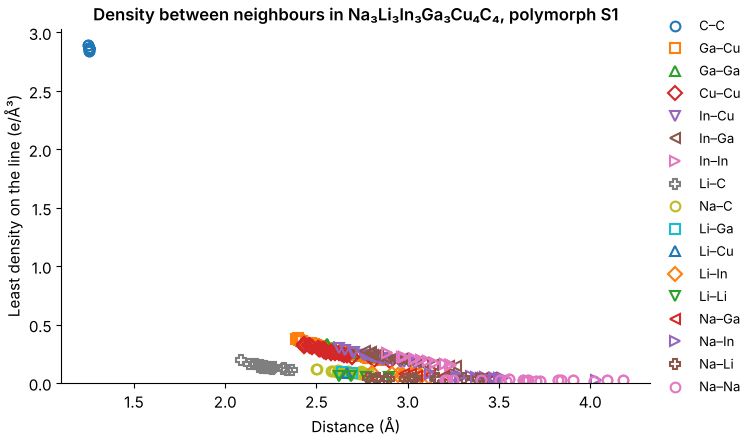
The least electron density on the straight line between each pair of neighbours, against their distance.

This is the density in e/Å³ along the densest contact of each pair of elements, against the share of the way from the first atom to the second.

| Share | C–C, 1.25 Å | Ga–Cu, 2.40 Å | Ga–Ga, 2.56 Å | Cu–Cu, 2.43 Å | In–Cu, 2.63 Å | In–Ga, 2.77 Å | In–In, 2.89 Å | Li–C, 2.08 Å | Na–C, 2.50 Å | Li–Ga, 2.64 Å | Li–Cu, 2.67 Å | Li–In, 2.80 Å | Li–Li, 2.69 Å | Na–Ga, 3.02 Å | Na–In, 3.12 Å | Na–Li, 3.21 Å | Na–Na, 3.56 Å |
| --- | --- | --- | --- | --- | --- | --- | --- | --- | --- | --- | --- | --- | --- | --- | --- | --- | --- |
| 0.15 | 15.8 | 27.3 | 21.9 | 24.1 | 21 | 19.2 | 17.7 | 3.32 | 9.24 | 1.48 | 1.43 | 1.19 | 1.37 | 5.09 | 4.51 | 4.05 | 2.7 |
| 0.20 | 6 | 8.88 | 6.54 | 8.94 | 10.4 | 8.66 | 7.34 | 1.22 | 3.5 | 0.45 | 0.428 | 0.344 | 0.404 | 1.55 | 1.32 | 1.14 | 0.673 |
| 0.25 | 3.58 | 3.02 | 2.18 | 3.28 | 4.21 | 3.29 | 2.67 | 0.502 | 1.31 | 0.17 | 0.157 | 0.129 | 0.144 | 0.492 | 0.408 | 0.341 | 0.186 |
| 0.30 | 3.02 | 1.25 | 0.952 | 1.37 | 1.72 | 1.32 | 1.08 | 0.26 | 0.51 | 0.104 | 0.0916 | 0.0853 | 0.0787 | 0.18 | 0.151 | 0.12 | 0.0663 |
| 0.35 | 2.9 | 0.688 | 0.564 | 0.708 | 0.813 | 0.64 | 0.55 | 0.2 | 0.227 | 0.101 | 0.0845 | 0.0871 | 0.0659 | 0.0936 | 0.0847 | 0.0603 | 0.039 |
| 0.40 | 2.89 | 0.485 | 0.419 | 0.455 | 0.475 | 0.392 | 0.354 | 0.218 | 0.135 | 0.117 | 0.0948 | 0.104 | 0.0655 | 0.0795 | 0.08 | 0.0479 | 0.0338 |
| 0.45 | 2.9 | 0.406 | 0.356 | 0.357 | 0.346 | 0.301 | 0.278 | 0.277 | 0.122 | 0.145 | 0.115 | 0.131 | 0.0671 | 0.0915 | 0.0976 | 0.0482 | 0.0335 |
| 0.50 | 2.9 | 0.382 | 0.333 | 0.334 | 0.304 | 0.273 | 0.255 | 0.368 | 0.151 | 0.182 | 0.145 | 0.17 | 0.068 | 0.117 | 0.129 | 0.0521 | 0.0338 |
| 0.55 | 2.9 | 0.406 | 0.343 | 0.359 | 0.31 | 0.282 | 0.269 | 0.497 | 0.209 | 0.236 | 0.193 | 0.234 | 0.0676 | 0.154 | 0.178 | 0.0564 | 0.0337 |
| 0.60 | 2.9 | 0.512 | 0.394 | 0.461 | 0.368 | 0.325 | 0.338 | 0.679 | 0.3 | 0.318 | 0.277 | 0.35 | 0.0664 | 0.21 | 0.257 | 0.0594 | 0.0341 |
| 0.65 | 2.92 | 0.777 | 0.53 | 0.714 | 0.535 | 0.427 | 0.53 | 0.934 | 0.438 | 0.468 | 0.46 | 0.604 | 0.0672 | 0.302 | 0.408 | 0.0616 | 0.0392 |
| 0.70 | 3.03 | 1.49 | 0.917 | 1.38 | 0.976 | 0.682 | 1.07 | 1.26 | 0.642 | 0.818 | 0.896 | 1.25 | 0.0802 | 0.484 | 0.766 | 0.0642 | 0.0666 |
| 0.75 | 3.59 | 3.53 | 2.16 | 3.28 | 2.28 | 1.48 | 2.67 | 1.64 | 0.917 | 1.87 | 2.13 | 3.1 | 0.145 | 0.99 | 1.82 | 0.0811 | 0.186 |
| 0.80 | 6.01 | 9.53 | 6.55 | 8.95 | 6.46 | 4.48 | 7.36 | 2.06 | 1.24 | 5.65 | 6.09 | 8.23 | 0.406 | 2.91 | 5.26 | 0.177 | 0.674 |
| 0.85 | 15.8 | 25.2 | 21.9 | 24.1 | 19.3 | 16.4 | 17.7 | 3.05 | 1.68 | 19.6 | 18.4 | 18.7 | 1.37 | 11.4 | 14.7 | 0.663 | 2.7 |

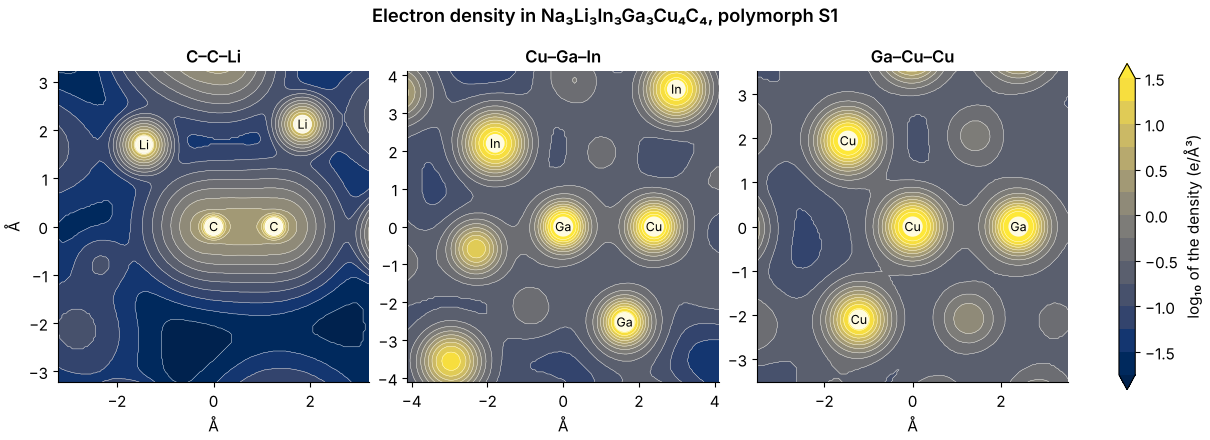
The density of all electrons in planes through C–C–Li, Cu–Ga–In and Ga–Cu–Cu, with contours a quarter of a decade apart. Atoms within 0.35 Å of a plane are labelled.

The electron localisation function, ELF, is near 1 where electrons pair, 0.5 in a uniform gas, and near 0 between closed shells. It was found from the smooth valence orbitals on a grid of 40×56×108 points, so it is only qualitative near a nucleus, and means nothing inside the cores. These are its values along the same lines.

| Share | C–C | Ga–Cu | Ga–Ga | Cu–Cu | In–Cu | In–Ga | In–In | Li–C | Na–C | Li–Ga | Li–Cu | Li–In | Li–Li | Na–Ga | Na–In | Na–Li | Na–Na |
| --- | --- | --- | --- | --- | --- | --- | --- | --- | --- | --- | --- | --- | --- | --- | --- | --- | --- |
| 0.25 | 0.54 | 0.20 | 0.27 | 0.17 | 0.15 | 0.18 | 0.21 | 0.36 | 0.34 | 0.05 | 0.01 | 0.03 | 0.04 | 0.27 | 0.25 | 0.23 | 0.12 |
| 0.30 | 0.73 | 0.31 | 0.38 | 0.22 | 0.24 | 0.25 | 0.27 | 0.04 | 0.23 | 0.02 | 0.02 | 0.02 | 0.02 | 0.07 | 0.05 | 0.04 | 0.02 |
| 0.35 | 0.84 | 0.38 | 0.43 | 0.21 | 0.25 | 0.25 | 0.26 | 0.02 | 0.07 | 0.09 | 0.06 | 0.12 | 0.03 | 0.02 | 0.03 | 0.01 | 0.02 |
| 0.40 | 0.88 | 0.38 | 0.46 | 0.20 | 0.23 | 0.23 | 0.28 | 0.22 | 0.03 | 0.33 | 0.18 | 0.37 | 0.10 | 0.06 | 0.11 | 0.03 | 0.04 |
| 0.45 | 0.89 | 0.38 | 0.52 | 0.24 | 0.24 | 0.31 | 0.36 | 0.66 | 0.05 | 0.54 | 0.29 | 0.51 | 0.20 | 0.27 | 0.47 | 0.06 | 0.07 |
| 0.50 | 0.90 | 0.37 | 0.54 | 0.28 | 0.29 | 0.44 | 0.40 | 0.92 | 0.24 | 0.58 | 0.29 | 0.48 | 0.22 | 0.53 | 0.67 | 0.09 | 0.09 |
| 0.55 | 0.90 | 0.29 | 0.46 | 0.24 | 0.29 | 0.48 | 0.32 | 0.96 | 0.51 | 0.51 | 0.26 | 0.37 | 0.19 | 0.60 | 0.63 | 0.11 | 0.07 |
| 0.60 | 0.89 | 0.22 | 0.36 | 0.20 | 0.23 | 0.43 | 0.23 | 0.96 | 0.65 | 0.43 | 0.22 | 0.29 | 0.10 | 0.52 | 0.47 | 0.11 | 0.04 |
| 0.65 | 0.84 | 0.22 | 0.34 | 0.21 | 0.20 | 0.39 | 0.23 | 0.96 | 0.70 | 0.41 | 0.20 | 0.29 | 0.04 | 0.42 | 0.34 | 0.08 | 0.02 |
| 0.70 | 0.73 | 0.22 | 0.30 | 0.22 | 0.22 | 0.37 | 0.26 | 0.95 | 0.71 | 0.37 | 0.23 | 0.28 | 0.01 | 0.39 | 0.32 | 0.04 | 0.02 |
| 0.75 | 0.53 | 0.17 | 0.21 | 0.17 | 0.20 | 0.29 | 0.20 | 0.93 | 0.66 | 0.27 | 0.20 | 0.20 | 0.03 | 0.33 | 0.27 | 0.01 | 0.12 |

| Pair | Mean ELF where the density is least |
| --- | --- |
| C–C | 0.88 |
| Ga–Cu | 0.35 |
| Ga–Ga | 0.47 |
| Cu–Cu | 0.25 |
| In–Cu | 0.28 |
| In–Ga | 0.37 |
| In–In | 0.35 |
| Li–C | 0.04 |
| Na–C | 0.03 |
| Li–Ga | 0.04 |
| Li–Cu | 0.05 |
| Li–In | 0.03 |
| Li–Li | 0.04 |
| Na–Ga | 0.04 |
| Na–In | 0.04 |
| Na–Li | 0.03 |
| Na–Na | 0.04 |

Its maxima above 0.6 that lie over 0.45 Å from every nucleus mark bonding pairs, lone pairs, or the closed outer shell of an anion or a cation. One this close to a heavy atom can lie inside its core. In a void with almost no density the function is unreliable. This is the highest beside each site.

| Nearest site | ELF | Fractional position | Distance (Å) | Next nearest | Its distance (Å) |
| --- | --- | --- | --- | --- | --- |
| C3 | 0.96 | 0.225 0.054 0.250 | 0.85 | Li2 | 1.28 |
| C12 | 0.96 | 0.775 0.393 0.324 | 0.82 | Li1 | 1.56 |
| C2 | 0.96 | 0.700 0.518 0.454 | 0.80 | Li1 | 1.85 |
| C11 | 0.96 | 0.175 0.607 0.306 | 0.88 | Li9 | 1.39 |
| C6 | 0.96 | 0.050 0.304 0.463 | 0.86 | Li5 | 1.57 |
| C10 | 0.96 | 0.950 0.732 0.454 | 0.86 | Li8 | 1.53 |
| C9 | 0.96 | 0.325 0.982 0.463 | 0.83 | Li4 | 1.67 |
| C7 | 0.96 | 0.725 0.768 0.250 | 0.81 | Li7 | 1.55 |
| C5 | 0.96 | 0.625 0.089 0.454 | 0.87 | Li4 | 1.53 |
| C8 | 0.96 | 0.500 0.839 0.370 | 0.76 | Li4 | 1.69 |
| C4 | 0.96 | 0.350 0.268 0.380 | 0.81 | Li5 | 1.72 |
| C1 | 0.96 | 0.275 0.536 0.481 | 0.78 | Na5 | 1.85 |
| Ga7 | 0.84 | 0.450 0.250 0.602 | 1.46 | Na7 | 1.87 |
| Ga8 | 0.81 | 0.825 0.125 0.213 | 1.67 | Na4 | 2.23 |
| In9 | 0.79 | 0.125 0.786 0.204 | 1.78 | Li9 | 1.89 |
| Li2 | 0.78 | 0.125 0.821 0.204 | 1.68 | In9 | 1.89 |
| Li9 | 0.77 | 0.125 0.750 0.204 | 1.67 | In9 | 1.71 |
| In3 | 0.75 | 0.400 0.500 0.213 | 1.83 | Li9 | 1.92 |
| Na2 | 0.75 | 0.800 0.946 0.583 | 1.76 | In8 | 1.78 |
| In4 | 0.72 | 0.975 0.446 0.602 | 1.75 | Na5 | 1.90 |
| Ga2 | 0.66 | 0.725 0.250 0.130 | 1.41 | Ga8 | 1.58 |

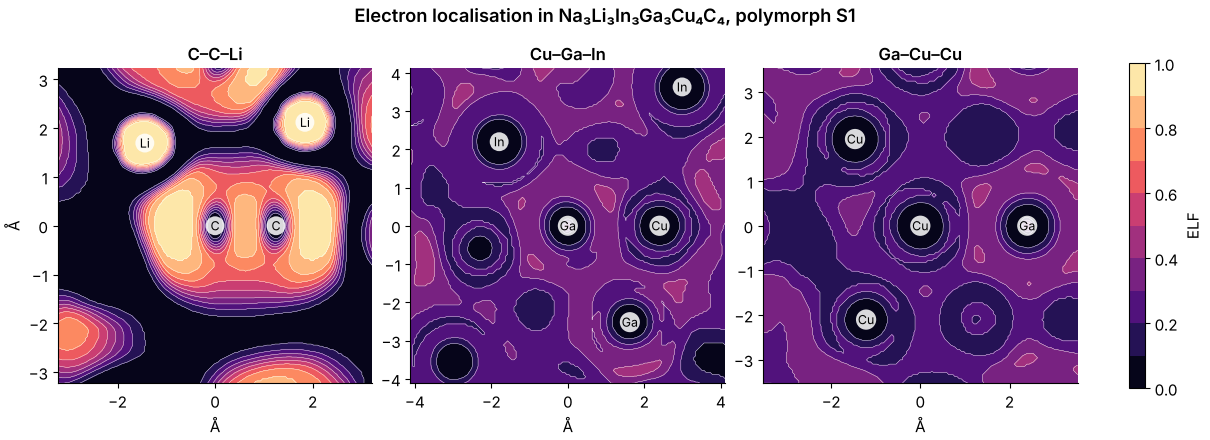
The electron localisation function of the valence electrons in planes through C–C–Li, Cu–Ga–In and Ga–Cu–Cu. Atoms within 0.35 Å of a plane are labelled, and values inside their cores mean nothing. Any specks or ragged edges where the density is low are numerical noise.

VASP averages an electron's electrostatic energy in the smooth density over a small sphere round each nucleus. Between atoms of one element, a lower energy tends to bind the core electrons more tightly. It isn't a core level, which also feels exchange and correlation, and the true shape of the atom's own shells inside its sphere. So calculated core levels can split by more or less. These are VASP's values in eV, with the atoms in order of atomic number.

```
 average (electrostatic) potential at core
       1 -41.8409       2 -42.2203       3 -42.5960       4 -41.7554       5 -41.9350
       6 -41.9067       7 -42.5007       8 -41.9733       9 -42.3376      10-117.2975
      11-117.4259      12-117.6415      13-117.5910      14-117.3603      15-117.3913
      16-117.7592      17-117.7663      18-117.3076      19-117.3184      20-117.9580
      21-117.9481      22 -51.0577      23 -50.9472      24 -51.1105      25 -51.0048
      26 -50.6630      27 -51.2708      28 -51.0136      29 -50.7241      30 -51.1729
      31 -61.5801      32 -61.4570      33 -61.5813      34 -61.5986      35 -61.5164
      36 -61.5909      37 -61.1686      38 -61.6376      39 -61.6357      40 -61.6102
      41 -61.5098      42 -61.5479      43 -71.2623      44 -71.2886      45 -71.2258
      46 -71.2039      47 -71.3325      48 -71.1960      49 -70.9582      50 -70.8661
      51 -71.1850      52 -80.2674      53 -80.2677      54 -80.1568      55 -80.1947
      56 -80.2844      57 -80.3847      58 -80.3223      59 -80.0842      60 -80.0491
```

| Site | Energy at the core (eV) | Below the element's mean (eV) | Madelung potential of the Bader charges (V) | Of the nominal charges (V) |
| --- | --- | --- | --- | --- |
| Na1 | -51.058 | +0.06 | -0.45 | -28.12 |
| Na2 | -50.947 | -0.05 | +6.99 | -118.77 |
| Na3 | -51.111 | +0.11 | -0.35 | -66.06 |
| Na4 | -51.005 | +0.01 | -0.16 | -65.65 |
| Na5 | -50.663 | -0.33 | +7.29 | -112.20 |
| Na6 | -51.271 | +0.27 | -0.07 | -30.83 |
| Na7 | -51.014 | +0.02 | +6.91 | -114.45 |
| Na8 | -50.724 | -0.27 | +5.00 | -147.93 |
| Na9 | -51.173 | +0.18 | -0.15 | -33.63 |
| Li1 | -41.841 | -0.28 | +6.74 | -159.60 |
| Li2 | -42.220 | +0.10 | -5.19 | -30.11 |
| Li3 | -42.596 | +0.48 | -4.22 | -19.07 |
| Li4 | -41.755 | -0.36 | +5.28 | -157.82 |
| Li5 | -41.935 | -0.18 | +6.85 | -160.46 |
| Li6 | -41.907 | -0.21 | +7.38 | -162.16 |
| Li7 | -42.501 | +0.38 | +0.96 | -75.33 |
| Li8 | -41.973 | -0.15 | +7.14 | -161.78 |
| Li9 | -42.338 | +0.22 | +2.96 | -93.70 |
| In1 | -80.267 | +0.04 | -9.40 | +79.58 |
| In2 | -80.268 | +0.04 | -10.95 | +75.15 |
| In3 | -80.157 | -0.07 | -0.81 | +32.81 |
| In4 | -80.195 | -0.03 | +1.56 | +30.89 |
| In5 | -80.284 | +0.06 | -10.06 | +76.50 |
| In6 | -80.385 | +0.16 | -12.56 | +92.88 |
| In7 | -80.322 | +0.10 | -9.32 | +80.43 |
| In8 | -80.084 | -0.14 | +4.39 | +19.37 |
| In9 | -80.049 | -0.17 | -0.96 | +37.20 |
| Ga1 | -71.262 | +0.09 | -9.12 | +82.71 |
| Ga2 | -71.289 | +0.12 | -8.63 | +63.03 |
| Ga3 | -71.226 | +0.06 | -12.77 | +97.49 |
| Ga4 | -71.204 | +0.04 | -17.67 | +116.76 |
| Ga5 | -71.332 | +0.16 | -16.85 | +114.86 |
| Ga6 | -71.196 | +0.03 | -12.08 | +94.56 |
| Ga7 | -70.958 | -0.21 | +4.14 | +27.85 |
| Ga8 | -70.866 | -0.30 | +1.68 | +29.51 |
| Ga9 | -71.185 | +0.02 | -17.38 | +109.65 |
| Cu1 | -61.580 | +0.04 | -14.26 | +115.30 |
| Cu2 | -61.457 | -0.08 | -13.24 | +99.98 |
| Cu3 | -61.581 | +0.05 | -15.47 | +113.86 |
| Cu4 | -61.599 | +0.06 | -13.72 | +114.81 |
| Cu5 | -61.516 | -0.02 | -14.07 | +115.17 |
| Cu6 | -61.591 | +0.05 | -15.03 | +114.26 |
| Cu7 | -61.169 | -0.37 | -9.92 | +83.12 |
| Cu8 | -61.638 | +0.10 | -13.36 | +114.54 |
| Cu9 | -61.636 | +0.10 | -14.55 | +117.11 |
| Cu10 | -61.610 | +0.07 | -13.99 | +108.74 |
| Cu11 | -61.510 | -0.03 | -14.66 | +112.90 |
| Cu12 | -61.548 | +0.01 | -12.52 | +93.68 |
| C1 | -117.297 | -0.27 | +17.79 | -105.25 |
| C2 | -117.426 | -0.14 | +18.38 | -110.92 |
| C3 | -117.641 | +0.08 | +19.04 | -85.56 |
| C4 | -117.591 | +0.03 | +11.65 | -113.00 |
| C5 | -117.360 | -0.20 | +17.13 | -110.48 |
| C6 | -117.391 | -0.17 | +17.23 | -109.99 |
| C7 | -117.759 | +0.20 | +17.16 | -85.89 |
| C8 | -117.766 | +0.20 | +16.90 | -113.04 |
| C9 | -117.308 | -0.26 | +15.57 | -109.33 |
| C10 | -117.318 | -0.25 | +19.37 | -112.39 |
| C11 | -117.958 | +0.39 | +18.14 | -101.75 |
| C12 | -117.948 | +0.38 | +16.93 | -103.70 |

The Madelung potentials are Ewald sums over point charges at the other nuclei. A higher one binds electrons more tightly, but it leaves out the atom's own charge and the shapes of its neighbours, so it need not follow small shifts. Their energy, E = ½ Σ qV, is -0.41 eV per atom with the Bader charges and 48.93 with the nominal ones.

Maxima of the density away from the nuclei hold 0.066 electrons per atom, which are counted for no atom.

Further known sources of error: the cutoff or the Fourier grid.
